# Adsorption of small molecules: AcV9Sn2, polymorph F1

AcV9Sn2 is treated as an alloy, with no charges.

## Set-up

The slabs are cut from F1-1, the ordering of polymorph F1 that stands for the most weight at 300 K, 86%. Its indices are those of the surface energies.

The adsorption energy is E = E_both − E_slab − E_molecule, which is negative where the molecule binds. It bears on how the crystal takes to air, and on its use as a sensor or a catalyst.

The face is (001), on its best cut. It is the upper side of the (001) slab, whose other side differs and isn't searched. It is in a slab of 96 atoms whose surface cell is 8.75 by 8.75 Å at 120.0°, with one molecule in it. The sites are searched in PET-MAD, an open machine-learned potential trained on r²SCAN, with the D3 dispersion correction added. In each try the molecule is turned at random, lowered at a random place until it touches, and relaxed together with 4 of the slab's atoms. Those over 4 Å under the top are held. So are the magnetic atoms and their nearest neighbours, out to 1.15 times each one's shortest distance, where PET-OMat had relaxed them, since PET-MAD has no spin. Any binding to them is therefore unsure, in either direction. Water is also started split, as OH and H. A molecule counts as split if its own bonds have changed. After each try the molecule is taken away and the face relaxed again. If that lies over 0.05 eV under the clean face, the molecule has also set off a change of the face, and E_slab is the changed face's energy. A try doesn't count if it gains over 6 eV, if it only swaps an H with the slab, or if the molecule or a piece of it ends over 4.5 Å from the slab.

## The search

PET-MAD returned −781.7162 eV for the clean slab, and the following for the molecules alone.

| Molecule | Energy (eV) | Bonds (Å) |
| --- | --- | --- |
| H₂O | −15.3019 | O–H 0.96, O–H 0.96 |
| CO₂ | −24.7570 | C–O 1.16, C–O 1.16 |
| CO | −16.0395 | O–C 1.13 |
| NH₃ | −20.7768 | N–H 1.01, N–H 1.01, N–H 1.01 |

### H₂O

The contacts are the shortest distance from each of the molecule's elements to the slab, and name the molecule's atom first. The height is its mean above the face's outermost atom.

| Started | Ended | Energy (eV) | E_slab (eV) | Adsorption energy (eV) | Its bonds (Å) | Closest contacts (Å) | Height (Å) | Face's largest move (Å) | Counts |
| --- | --- | --- | --- | --- | --- | --- | --- | --- | --- |
| split | split | −800.5494 | −781.7162 | −3.531 | O–H 0.97 | H–Ac 2.54, O–Ac 2.65 | 1.20 | 0.14 | yes |
| split | split | −800.5493 | −781.7162 | −3.531 | O–H 0.97 | H–Ac 2.54, O–Ac 2.66 | 1.18 | 0.14 | yes |
| split | split | −800.5474 | −781.7162 | −3.529 | O–H 0.97 | H–Ac 2.53, O–Ac 2.66 | 1.20 | 0.14 | yes |
| split | split | −800.3693 | −781.7162 | −3.351 | O–H 0.97 | H–Ac 2.65, O–Ac 2.70 | 1.20 | 0.14 | yes |
| split | split | −800.3691 | −781.7162 | −3.351 | O–H 0.97 | H–Ac 2.66, O–Ac 2.70 | 1.21 | 0.14 | yes |
| split | split | −800.3218 | −781.7162 | −3.304 | O–H 0.97 | H–Ac 2.47, O–Ac 2.56 | 1.30 | 0.21 | yes |
| split | split | −800.3197 | −781.7162 | −3.302 | O–H 0.97 | H–Ac 2.47, O–Ac 2.57 | 1.30 | 0.20 | yes |
| split | split | −800.3091 | −781.7162 | −3.291 | O–H 0.97 | H–Ac 2.48, O–Ac 2.55 | 1.28 | 0.21 | yes |
| split | split | −800.2829 | −781.7162 | −3.265 | O–H 0.96 | H–Ac 2.44, O–Ac 2.61 | 1.26 | 0.21 | yes |
| split | split | −800.2102 | −781.7162 | −3.192 | O–H 0.98 | H–Ac 2.53, O–Ac 2.66 | 1.39 | 0.15 | yes, though still falling |
| split | split | −800.1228 | −781.7162 | −3.105 | O–H 0.96 | H–Ac 2.62, O–Ac 2.70 | 1.39 | 0.19 | yes |
| split | split | −800.1211 | −781.7162 | −3.103 | O–H 0.97 | H–Ac 2.62, O–Ac 2.70 | 1.39 | 0.20 | yes |
| split | split | −800.1183 | −781.7162 | −3.100 | O–H 0.96 | H–Ac 2.62, O–Ac 2.71 | 1.39 | 0.19 | yes |
| whole | whole | −797.9059 | −781.7162 | −0.888 | O–H 0.97, O–H 0.97 | O–Ac 2.73, H–Ac 3.16 | 2.91 | 0.04 | yes |
| whole | whole | −797.9039 | −781.7162 | −0.886 | O–H 0.97, O–H 0.97 | O–Ac 2.74, H–Ac 3.17 | 2.92 | 0.05 | yes |
| whole | whole | −797.8975 | −781.7162 | −0.879 | O–H 0.97, O–H 0.97 | O–Ac 2.73, H–Ac 3.13 | 2.87 | 0.04 | yes |
| whole | whole | −797.8957 | −781.7162 | −0.878 | O–H 0.97, O–H 0.97 | O–Ac 2.72, H–Ac 3.13 | 2.86 | 0.04 | yes |
| whole | whole | −797.8940 | −781.7162 | −0.876 | O–H 0.97, O–H 0.97 | O–Ac 2.73, H–Ac 3.12 | 2.83 | 0.05 | yes |
| split | whole | −797.8933 | −781.7162 | −0.875 | O–H 0.97, O–H 0.97 | O–Ac 2.74, H–Ac 3.16 | 2.90 | 0.05 | yes |
| whole | whole | −797.8929 | −781.7162 | −0.875 | O–H 0.97, O–H 0.97 | O–Ac 2.73, H–Ac 3.14 | 2.89 | 0.04 | yes |
| whole | whole | −797.8900 | −781.7162 | −0.872 | O–H 0.97, O–H 0.97 | O–Ac 2.73, H–Ac 3.16 | 2.92 | 0.05 | yes |
| whole | whole | −797.8839 | −781.7162 | −0.866 | O–H 0.97, O–H 0.97 | O–Ac 2.73, H–Ac 3.16 | 2.90 | 0.05 | yes |
| whole | whole | −797.8833 | −781.7162 | −0.865 | O–H 0.97, O–H 0.97 | O–Ac 2.73, H–Ac 3.15 | 2.91 | 0.05 | yes |
| whole | whole | −797.8815 | −781.7162 | −0.863 | O–H 0.97, O–H 0.97 | O–Ac 2.73, H–Ac 3.13 | 2.86 | 0.05 | yes |
| whole | whole | −797.8804 | −781.7162 | −0.862 | O–H 0.97, O–H 0.97 | O–Ac 2.73, H–Ac 3.15 | 2.92 | 0.05 | yes |
| whole | whole | −797.8798 | −781.7162 | −0.862 | O–H 0.97, O–H 0.97 | O–Ac 2.73, H–Ac 3.14 | 2.88 | 0.05 | yes |
| whole | whole | −797.8789 | −781.7162 | −0.861 | O–H 0.97, O–H 0.97 | O–Ac 2.73, H–Ac 3.13 | 2.86 | 0.05 | yes |
| whole | whole | −797.7809 | −781.7162 | −0.763 | O–H 0.98, O–H 0.98 | O–Ac 2.90, H–Ac 3.33 | 2.32 | 0.05 | yes |

### CO₂

| Started | Ended | Energy (eV) | E_slab (eV) | Adsorption energy (eV) | Its bonds (Å) | Closest contacts (Å) | Height (Å) | Face's largest move (Å) | Counts |
| --- | --- | --- | --- | --- | --- | --- | --- | --- | --- |
| whole | whole | −809.3181 | −781.7162 | −2.845 | C–O 1.31, C–O 1.31 | O–Ac 2.59, C–Ac 2.75 | 1.37 | 0.11 | yes |
| whole | whole | −809.3181 | −781.7162 | −2.845 | C–O 1.31, C–O 1.31 | O–Ac 2.59, C–Ac 2.75 | 1.37 | 0.11 | yes |
| whole | split | −808.7960 | −781.7162 | −2.323 | C–O 1.13 | O–Ac 2.40, C–Ac 3.04 | 2.65 | 0.35 | yes |
| whole | whole | −808.7927 | −781.7162 | −2.319 | C–O 1.26, C–O 1.35 | O–Ac 2.54, C–Ac 2.66 | 1.60 | 0.29 | yes, though still falling |
| whole | whole | −808.7496 | −781.7162 | −2.276 | C–O 1.26, C–O 1.34 | O–Ac 2.53, C–Ac 2.67 | 1.70 | 0.21 | yes |
| whole | whole | −807.0516 | −781.7162 | −0.578 | C–O 1.22, C–O 1.27 | O–Ac 2.67, C–Ac 3.67 | 2.66 | 0.05 | yes, though still falling |
| whole | whole | −807.0131 | −781.7162 | −0.540 | C–O 1.20, C–O 1.22 | O–Ac 2.74, C–Ac 3.50 | 2.72 | 0.09 | yes, though still falling |
| whole | whole | −806.9794 | −781.7162 | −0.506 | C–O 1.16, C–O 1.17 | O–Ac 2.93, C–Ac 3.62 | 3.31 | 0.03 | yes |
| whole | whole | −806.9755 | −781.7162 | −0.502 | C–O 1.16, C–O 1.17 | O–Ac 2.92, C–Ac 3.62 | 3.42 | 0.02 | yes |
| whole | whole | −806.9687 | −781.7162 | −0.495 | C–O 1.16, C–O 1.17 | O–Ac 2.91, C–Ac 3.63 | 3.44 | 0.02 | yes |
| whole | whole | −806.9536 | −781.7162 | −0.480 | C–O 1.16, C–O 1.17 | O–Ac 2.93, C–Ac 3.59 | 3.24 | 0.02 | yes |
| whole | whole | −806.9499 | −781.7162 | −0.477 | C–O 1.16, C–O 1.17 | O–Ac 2.96, C–Ac 3.63 | 3.51 | 0.03 | yes |
| whole | whole | −806.9461 | −781.7162 | −0.473 | C–O 1.16, C–O 1.17 | O–Ac 2.93, C–Ac 3.61 | 3.33 | 0.02 | yes |
| whole | whole | −806.8240 | −781.7162 | −0.351 | C–O 1.16, C–O 1.17 | O–Ac 3.24, C–Ac 3.84 | 3.07 | 0.03 | yes |

### CO

| Started | Ended | Energy (eV) | E_slab (eV) | Adsorption energy (eV) | Its bonds (Å) | Closest contacts (Å) | Height (Å) | Face's largest move (Å) | Counts |
| --- | --- | --- | --- | --- | --- | --- | --- | --- | --- |
| whole | whole | −799.5357 | −781.7162 | −1.780 | O–C 1.30 | C–Ac 2.50, O–Ac 2.53 | 1.11 | 0.20 | yes |
| whole | whole | −799.5175 | −781.7162 | −1.762 | O–C 1.30 | C–Ac 2.50, O–Ac 2.53 | 1.10 | 0.22 | yes |
| whole | whole | −799.5173 | −781.7162 | −1.762 | O–C 1.31 | C–Ac 2.50, O–Ac 2.53 | 1.10 | 0.21 | yes |
| whole | whole | −799.4712 | −781.7162 | −1.716 | O–C 1.31 | O–Ac 2.50, C–Ac 2.51 | 0.98 | 0.19 | yes |
| whole | whole | −799.4712 | −781.7162 | −1.715 | O–C 1.31 | O–Ac 2.50, C–Ac 2.51 | 0.97 | 0.18 | yes |
| whole | whole | −799.4711 | −781.7162 | −1.715 | O–C 1.31 | O–Ac 2.50, C–Ac 2.51 | 0.98 | 0.20 | yes |
| whole | whole | −799.4686 | −781.7162 | −1.713 | O–C 1.32 | O–Ac 2.49, C–Ac 2.50 | 0.93 | 0.20 | yes |
| whole | whole | −799.4580 | −781.7162 | −1.702 | O–C 1.32 | O–Ac 2.49, C–Ac 2.51 | 0.94 | 0.19 | yes |
| whole | whole | −799.4530 | −781.7162 | −1.697 | O–C 1.32 | O–Ac 2.48, C–Ac 2.50 | 0.91 | 0.19 | yes |
| whole | whole | −799.4525 | −781.7162 | −1.697 | O–C 1.32 | O–Ac 2.48, C–Ac 2.51 | 0.92 | 0.22 | yes |
| whole | whole | −799.4519 | −781.7162 | −1.696 | O–C 1.32 | O–Ac 2.48, C–Ac 2.51 | 0.91 | 0.23 | yes |
| whole | whole | −799.4503 | −781.7162 | −1.695 | O–C 1.32 | O–Ac 2.48, C–Ac 2.51 | 0.92 | 0.19 | yes |
| whole | whole | −798.8746 | −781.7162 | −1.119 | O–C 1.20 | C–Ac 2.63, O–Ac 2.68 | 1.96 | 0.08 | yes |
| whole | whole | −798.2045 | −781.7162 | −0.449 | O–C 1.15 | C–Ac 2.78, O–Ac 3.89 | 3.09 | 0.07 | yes, though still falling |

### NH₃

| Started | Ended | Energy (eV) | E_slab (eV) | Adsorption energy (eV) | Its bonds (Å) | Closest contacts (Å) | Height (Å) | Face's largest move (Å) | Counts |
| --- | --- | --- | --- | --- | --- | --- | --- | --- | --- |
| whole | whole | −803.5669 | −781.7162 | −1.074 | N–H 1.02, N–H 1.02, N–H 1.02 | N–Ac 2.84, H–Ac 3.30 | 3.09 | 0.05 | yes |
| whole | whole | −803.5663 | −781.7162 | −1.073 | N–H 1.02, N–H 1.02, N–H 1.02 | N–Ac 2.84, H–Ac 3.30 | 3.09 | 0.06 | yes |
| whole | whole | −803.5660 | −781.7162 | −1.073 | N–H 1.02, N–H 1.02, N–H 1.02 | N–Ac 2.84, H–Ac 3.30 | 3.09 | 0.05 | yes |
| whole | whole | −803.5653 | −781.7162 | −1.072 | N–H 1.02, N–H 1.02, N–H 1.02 | N–Ac 2.85, H–Ac 3.30 | 3.10 | 0.06 | yes |
| whole | whole | −803.5651 | −781.7162 | −1.072 | N–H 1.02, N–H 1.02, N–H 1.02 | N–Ac 2.84, H–Ac 3.31 | 3.09 | 0.05 | yes |
| whole | whole | −803.5649 | −781.7162 | −1.072 | N–H 1.02, N–H 1.02, N–H 1.02 | N–Ac 2.83, H–Ac 3.28 | 3.08 | 0.05 | yes |
| whole | whole | −803.5644 | −781.7162 | −1.071 | N–H 1.02, N–H 1.02, N–H 1.02 | N–Ac 2.84, H–Ac 3.30 | 3.09 | 0.05 | yes |
| whole | whole | −803.5644 | −781.7162 | −1.071 | N–H 1.02, N–H 1.02, N–H 1.02 | N–Ac 2.84, H–Ac 3.31 | 3.09 | 0.05 | yes |
| whole | whole | −803.5640 | −781.7162 | −1.071 | N–H 1.02, N–H 1.02, N–H 1.02 | N–Ac 2.84, H–Ac 3.30 | 3.09 | 0.06 | yes |
| whole | whole | −803.5597 | −781.7162 | −1.067 | N–H 1.02, N–H 1.02, N–H 1.02 | N–Ac 2.85, H–Ac 3.31 | 3.10 | 0.06 | yes |
| whole | whole | −803.5361 | −781.7162 | −1.043 | N–H 1.02, N–H 1.02, N–H 1.02 | N–Ac 2.84, H–Ac 3.30 | 3.09 | 0.06 | yes |
| whole | whole | −803.5302 | −781.7162 | −1.037 | N–H 1.02, N–H 1.02, N–H 1.02 | N–Ac 2.83, H–Ac 3.26 | 3.06 | 0.05 | yes |
| whole | whole | −803.5301 | −781.7162 | −1.037 | N–H 1.02, N–H 1.02, N–H 1.02 | N–Ac 2.84, H–Ac 3.31 | 3.08 | 0.05 | yes |
| whole | whole | −802.9456 | −781.7162 | −0.453 | N–H 1.01, N–H 1.02, N–H 1.02 | H–Ac 3.61, N–Ac 3.99 | 3.18 | 0.03 | yes |

For the most strongly bound try, H₂O, split, E = −800.5494 − (−781.7162) − (−15.3019) = −3.531 eV. The whole search took 7 minutes on a machine with 60 CPU cores.

## Result

| Molecule | PET-MAD (eV) | Closest contacts (Å) |
| --- | --- | --- |
| H₂O, split | −3.53 | H–Ac 2.54, O–Ac 2.65 |
| CO₂ | −2.84 | O–Ac 2.59, C–Ac 2.75 |
| CO₂, split | −2.32 | O–Ac 2.40, C–Ac 3.04 |
| CO | −1.78 | C–Ac 2.50, O–Ac 2.53 |
| NH₃ | −1.07 | N–Ac 2.84, H–Ac 3.30 |
| H₂O | −0.89 | O–Ac 2.73, H–Ac 3.16 |

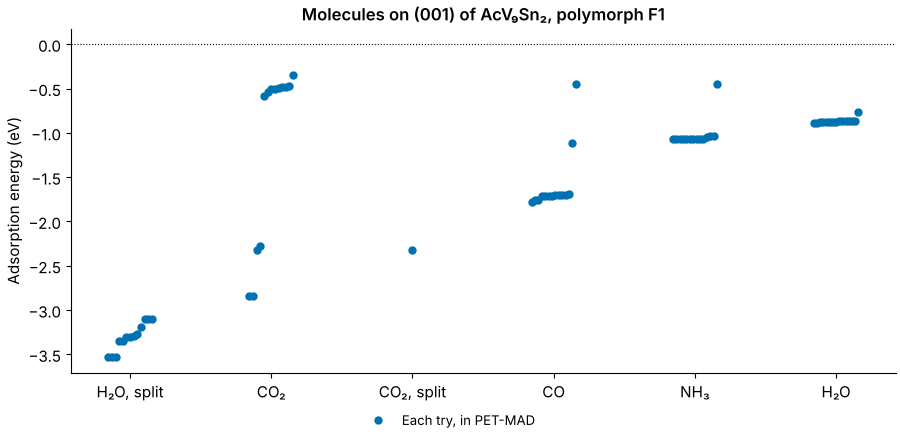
The adsorption energy at the end of each try that counts. Below zero the molecule is bound.

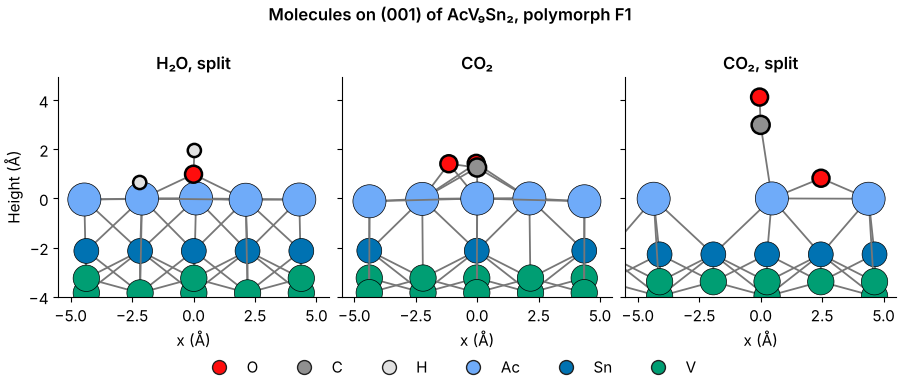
The geometries of the most strongly bound molecules in PET-MAD, seen along y, with a slice of the slab 7.2 Å deep. The molecule's atoms have heavy outlines and are drawn in front, and heights are from the face's outermost atom, which can lie outside the slice.

## Limits

These are static energies at 0 K for one molecule in each cell, with no zero-point energy or entropy. No barrier to splitting was calculated, and a search from random starts can miss the lowest site. Molecules with a spin, such as O₂, were left out, as PET-MAD has none. Spin–orbit coupling is left out, though it is strong in Ac. No try has a value in DFT, so these have no error bar.

## Warnings and later runs

These are from the report's output for this calculation, and apply here too.

PET-MAD usually overbinds CO₂. On other faces, DFT bound it more weakly in 95% of 257 checks, by a median of 0.15 eV, or 28%.
